# The orderings of TaVCu18As3PO24 on framework F2

The nominal charges in TaVCu18As3PO24 are Ta +5, V +5, Cu +1, As +5, P +5 and O -2. This lists ways in which its elements can be arranged on one framework, each relaxed, atoms and cell together. These energies come from a learned interatomic potential, not from DFT, and are for static structures at zero pressure.

Framework F2 was taken from state S5. In its cell of 48 atoms, P, V, As and Ta share sites, which gives 120 arrangements. With the shared sites taken as alike it has space group C2/c, and 12 symmetry operations map the cell on itself. Symmetry leaves 20 distinct ones, and all were relaxed.

The mean cell, in Å and degrees: a 8.801, b 8.801, c 9.455, α 106.2, β 106.2, γ 109.4
Its other atoms, in fractional coordinates:
Cu 0.758 0.740 0.857
Cu 0.074 0.422 0.357
Cu 0.244 0.260 0.645
Cu 0.927 0.577 0.144
Cu 0.334 0.664 0.750
Cu 0.002 0.000 0.251
Cu 0.091 0.407 0.855
Cu 0.407 0.089 0.355
Cu 0.578 0.926 0.643
Cu 0.260 0.242 0.143
Cu 0.668 0.333 0.750
Cu 0.336 0.666 0.250
Cu 0.423 0.073 0.856
Cu 0.740 0.756 0.355
Cu 0.911 0.593 0.645
Cu 0.593 0.909 0.145
Cu 0.000 0.998 0.749
Cu 0.667 0.332 0.250
O 0.489 0.289 0.549
O 0.043 0.177 0.452
O 0.511 0.707 0.952
O 0.959 0.822 0.049
O 0.435 0.353 0.846
O 0.566 0.649 0.657
O 0.647 0.565 0.154
O 0.351 0.434 0.343
O 0.823 0.957 0.548
O 0.377 0.844 0.450
O 0.846 0.378 0.951
O 0.293 0.489 0.048
O 0.768 0.016 0.843
O 0.900 0.312 0.655
O 0.984 0.232 0.157
O 0.688 0.100 0.345
O 0.156 0.623 0.550
O 0.711 0.511 0.451
O 0.177 0.041 0.951
O 0.622 0.154 0.049
O 0.101 0.685 0.846
O 0.234 0.981 0.655
O 0.315 0.899 0.154
O 0.020 0.766 0.345
The shared sites:
1 0.472 0.528 0.000
2 0.529 0.471 0.500
3 0.805 0.195 0.000
4 0.863 0.137 0.500
5 0.138 0.862 0.000
6 0.197 0.803 0.500

Each line gives the elements on the shared sites in that order, the space group before relaxing if it isn't P1, the number of arrangements that symmetry makes the same as this one, the relaxed volume in Å³/atom, and the energy in meV per atom above the lowest state of TaVCu18As3PO24 that the search found. 

As P V Ta As As, C2, ×6, 12.63, +2.4
P As As Ta V As, C2, ×6, 12.60, +1.5
As As V P As Ta, C2, ×6, 12.62, +2.0
P Ta As As V As, C2, ×6, 12.61, +1.8
As As As V P Ta, C2, ×6, 12.60, +0.7
P As V As Ta As, C2, ×6, 12.60, +2.0
P As As V As Ta, C2, ×6, 12.62, +0.4
V As P As Ta As, C2, ×6, 12.61, +1.3
As As P As Ta V, C2, ×6, 12.64, +2.5
P As V As As Ta, C2, ×6, 12.62, +1.5
P As As As V Ta, C2, ×6, 12.64, +1.4
As Ta As V P As, C2, ×6, 12.62, +1.5
As V As As P Ta, C2, ×6, 12.61, +1.3
Ta As P As As V, C2, ×6, 12.60, +1.8
As V P As Ta As, C2, ×6, 12.63, +2.2
V As As As P Ta, C2, ×6, 12.57, +1.3
As As P V Ta As, C2, ×6, 12.58, +1.4
As As As Ta P V, C2, ×6, 12.60, +0.4
As Ta As As P V, C2, ×6, 12.61, +0.9
V Ta As As P As, C2, ×6, 12.63, +2.5

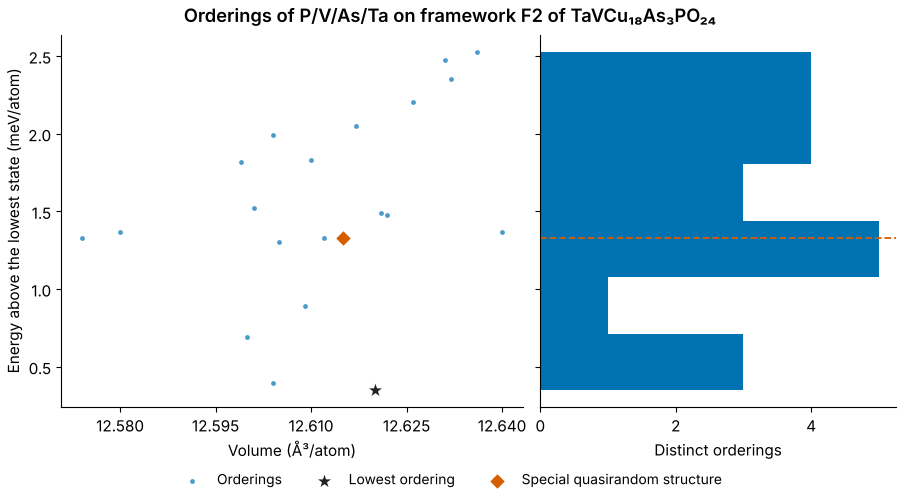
The 20 distinct orderings of P/V/As/Ta in the 48-atom cell of framework F2 lie from +0.4 to +2.5 meV/atom once relaxed. The special quasirandom structure lies at +1.3. The mean over all arrangements is +1.5.
